# Raman spectrum: LiPa2Cr6CuO24, polymorph S134

The nominal charges in LiPa2Cr6CuO24 are Li +1, Pa +5, Cr +6, Cu +1 and O -2.

## The Raman tensors

A vibration scatters light if it changes the polarisability. The modes are from r²SCAN+rVV10. Third-order perturbation theory in r²SCAN, in our DFT code, gives how a shift of each atom changes the cell's polarisability. It bounds its own error by the change between its k-meshes and by a sum rule.

It returned these slopes of the polarisability in Å², for a shift of each atom along each axis, and 2.14 Å² as the bound on any one's error. They were then made to sum to zero over the atoms, and averaged over the symmetry.

| Atom | Shift | xx | yy | zz | yz | xz | xy |
| --- | --- | --- | --- | --- | --- | --- | --- |
| Li1 | x | -0.0527 | 2.4228 | 4.2536 | -0.4640 | -0.5134 | -0.0124 |
| Li1 | y | -2.3738 | 11.3810 | 4.8908 | 1.3216 | -0.8712 | -0.6884 |
| Li1 | z | -0.4467 | 0.5039 | 3.8345 | -0.9430 | 1.6479 | 0.3933 |
| O1 | x | -53.4584 | -8.5929 | 14.9764 | -1.6186 | -2.1723 | 16.0775 |
| O1 | y | 55.5814 | 12.6321 | -20.2031 | -0.8831 | 5.1213 | -12.0823 |
| O1 | z | 9.4193 | 2.7991 | -1.9141 | 5.3088 | -7.3613 | -2.4834 |
| O2 | x | -0.7124 | -2.9828 | -6.2990 | -1.7040 | -3.3811 | -5.4415 |
| O2 | y | -8.8882 | -18.5883 | -22.8115 | -13.6270 | -0.1462 | -0.2167 |
| O2 | z | -6.9845 | -10.6499 | -34.5761 | -8.7437 | 1.6699 | 1.2078 |
| O3 | x | 4.9789 | 3.8964 | 16.4758 | -4.7092 | -3.3647 | 6.0585 |
| O3 | y | 16.2289 | 22.1299 | 85.6927 | 18.2517 | -11.5152 | 1.8017 |
| O3 | z | 9.0197 | 20.2342 | 128.0807 | 18.7869 | -13.9785 | -1.7266 |
| O4 | x | 15.1391 | 44.9721 | 31.1060 | 4.8931 | -1.2273 | -3.8361 |
| O4 | y | -10.7916 | -111.2545 | -57.9574 | -12.1972 | 4.2053 | 7.6555 |
| O4 | z | -4.3130 | -19.2548 | -19.4151 | 2.5110 | 6.3305 | 3.2211 |
| O5 | x | 6.1305 | 5.7791 | 8.3642 | -2.3695 | 4.2787 | -3.0301 |
| O5 | y | -11.3191 | -27.8684 | -28.2904 | 9.0782 | -0.2464 | 4.2580 |
| O5 | z | 16.3357 | 16.0155 | 40.4521 | -9.0796 | 1.5754 | -5.2850 |
| O6 | x | -2.2284 | 0.8651 | 0.9737 | -0.2602 | -7.2226 | 2.9253 |
| O6 | y | 14.7850 | 21.9065 | 93.0340 | -12.7903 | 0.3960 | -1.3143 |
| O6 | z | -17.6060 | -20.6184 | -119.4246 | 23.5533 | -4.5715 | 3.0431 |
| O7 | x | -3.7488 | -3.5361 | -1.2975 | -1.8092 | -5.9108 | -0.3020 |
| O7 | y | -5.6330 | -21.6825 | -9.1489 | -12.6165 | 2.0428 | 0.3906 |
| O7 | z | -15.7261 | -30.1954 | -31.6968 | -23.4901 | 3.0277 | 3.1256 |
| O8 | x | 1.0602 | -4.4355 | 2.0850 | -2.6259 | 8.9043 | 1.4183 |
| O8 | y | -3.7837 | -3.7986 | 25.5798 | 8.9105 | 3.1980 | 2.0274 |
| O8 | z | -0.5615 | -13.7180 | 29.6455 | -2.8137 | 6.2393 | 3.1205 |
| O9 | x | -1.4731 | 2.7084 | 7.7794 | -0.4950 | 4.0346 | -0.5128 |
| O9 | y | -4.3879 | 9.0017 | 30.4414 | 2.0766 | 0.6055 | -3.6684 |
| O9 | z | 9.8464 | -24.1770 | -71.1305 | 3.6514 | -2.1310 | 1.4246 |
| O10 | x | 3.1117 | -1.8604 | 2.4970 | -4.0824 | -3.0848 | 5.2982 |
| O10 | y | -3.3410 | 24.1413 | 3.0653 | 10.8381 | 3.8145 | -8.1396 |
| O10 | z | -2.8820 | -0.8459 | -17.5685 | 1.9366 | -0.4533 | 2.3827 |
| O11 | x | -11.8947 | -19.5768 | -2.9217 | -2.0942 | -7.0382 | -5.5473 |
| O11 | y | 30.1376 | 45.7146 | -4.0765 | 2.6636 | 4.5424 | 5.4670 |
| O11 | z | -5.3276 | -13.4713 | -2.2051 | -10.5600 | -4.4477 | -2.2864 |
| O12 | x | -4.3910 | 7.6069 | -4.8636 | -1.9117 | -4.7697 | 3.3785 |
| O12 | y | -9.3538 | 29.0820 | -12.2968 | -7.0106 | 3.1894 | 4.4414 |
| O12 | z | 20.4053 | -40.6845 | 42.6357 | 15.9826 | -6.7230 | -3.8389 |
| O13 | x | -16.7133 | -46.7044 | -30.6428 | -9.9819 | 0.6012 | -0.4937 |
| O13 | y | 18.4436 | 24.2092 | 7.3852 | 19.3704 | 0.4580 | 2.0882 |
| O13 | z | -3.3393 | -1.0494 | 4.8759 | -8.8426 | 4.9102 | 0.5254 |
| O14 | x | 74.7633 | 17.9389 | 41.7287 | 1.3392 | -0.9612 | 15.5637 |
| O14 | y | 37.9550 | 0.6967 | 14.5727 | 0.4534 | -2.4866 | 17.6600 |
| O14 | z | 3.2035 | 0.6275 | 0.0957 | 1.8914 | 7.1555 | 3.5983 |
| O15 | x | 23.5040 | 10.8178 | 12.9479 | -5.1042 | 14.6945 | -4.0506 |
| O15 | y | -1.3865 | 0.2086 | 3.6363 | 1.6537 | 0.3426 | 5.2497 |
| O15 | z | 12.5960 | 7.7440 | 18.3711 | -2.0304 | 17.8406 | 1.7289 |
| O16 | x | 3.1777 | -26.8983 | 11.4036 | 11.5887 | -25.7859 | 6.4188 |
| O16 | y | 3.8498 | 2.1912 | 8.2744 | -6.6000 | -5.7316 | 6.8613 |
| O16 | z | 1.4622 | 20.7546 | -27.7183 | -2.8576 | 18.5439 | -2.8242 |
| O17 | x | -10.4031 | 23.8076 | -28.1420 | 13.2308 | 8.0612 | 4.5753 |
| O17 | y | -12.2341 | 36.4819 | -37.9407 | 19.1016 | 3.3693 | 2.0876 |
| O17 | z | -11.9482 | 50.7474 | -53.4227 | 24.7670 | 6.1819 | 1.9923 |
| O18 | x | 22.5199 | 1.4515 | 4.2359 | -10.4673 | -3.9890 | 8.9602 |
| O18 | y | 13.7949 | 5.6963 | 5.2692 | -7.9874 | -3.7797 | 6.5679 |
| O18 | z | 2.7948 | -3.1044 | 6.9532 | 1.1756 | 5.8050 | -1.4643 |
| O19 | x | -10.4064 | 5.3648 | -6.3251 | 11.7889 | 2.3616 | 7.5022 |
| O19 | y | 4.6617 | 1.7514 | 9.6517 | -7.4265 | -4.9987 | -8.6471 |
| O19 | z | 4.0209 | -0.1727 | 10.8983 | 1.1417 | -4.6740 | 0.1628 |
| O20 | x | -6.2887 | 23.8127 | 10.3852 | 14.6211 | -4.2179 | -9.0975 |
| O20 | y | 1.2385 | 6.8369 | -1.8076 | 23.5423 | 0.1715 | -8.0808 |
| O20 | z | -0.4498 | -0.7311 | 0.3266 | -2.3452 | -7.1507 | 1.6240 |
| O21 | x | -14.0073 | -5.8813 | -14.0802 | 5.2407 | 6.0417 | -9.9500 |
| O21 | y | -2.2771 | -0.3188 | 1.2801 | -1.1529 | -1.8691 | -5.9115 |
| O21 | z | 7.6477 | 4.6465 | 21.3372 | -6.6193 | -6.4826 | 7.0415 |
| O22 | x | -6.8986 | 12.1466 | 38.0980 | 2.8724 | -10.7685 | -4.8742 |
| O22 | y | -5.7515 | 14.2058 | 53.2759 | 1.5019 | -5.9010 | -3.6870 |
| O22 | z | -17.1301 | 22.6987 | 74.6258 | 5.3163 | -12.1813 | -5.4191 |
| O23 | x | -7.2173 | -51.6640 | 18.2402 | -4.5833 | -1.8643 | -0.5506 |
| O23 | y | -2.7797 | -27.2717 | 12.3131 | -3.7726 | -1.0018 | -1.5339 |
| O23 | z | -0.3105 | 0.7524 | -0.0282 | 5.1953 | -6.1566 | 0.9765 |
| O24 | x | -9.8183 | 18.0716 | -22.2414 | -8.4301 | -18.2824 | 7.4210 |
| O24 | y | -0.0481 | -2.2629 | 3.4960 | -1.2390 | 0.3975 | -4.5506 |
| O24 | z | -4.7842 | 9.7941 | -29.7110 | -1.4829 | -16.7982 | 2.5183 |
| Cr1 | x | -4.9873 | 0.3472 | 8.3367 | 1.9293 | -15.6701 | 7.7111 |
| Cr1 | y | 5.3788 | -4.9305 | 11.3813 | 7.5521 | -1.2332 | 7.0131 |
| Cr1 | z | -11.6942 | -0.4632 | 8.4556 | 10.5962 | -2.1534 | -7.0032 |
| Cr2 | x | -0.2698 | 2.0308 | -7.7928 | 0.8050 | 28.1878 | -9.1991 |
| Cr2 | y | -33.8687 | -42.4628 | -80.9415 | -20.9457 | 14.3912 | -4.4373 |
| Cr2 | z | 8.3039 | -5.3708 | -44.2677 | -6.8074 | 11.2247 | 6.1645 |
| Cr3 | x | -6.3422 | -14.6523 | -49.6666 | -5.2444 | 3.1320 | 2.5915 |
| Cr3 | y | 24.0396 | 36.8867 | 38.8910 | 6.3591 | -7.9456 | -9.7162 |
| Cr3 | z | 2.6380 | -5.2901 | 27.0574 | -29.8915 | -5.4590 | -2.0565 |
| Cr4 | x | -8.6043 | -3.3589 | -2.5981 | 2.7804 | 1.2694 | -14.5797 |
| Cr4 | y | -5.9482 | 19.0943 | 16.0911 | 7.7044 | 8.1621 | -3.0830 |
| Cr4 | z | -0.6955 | 13.0192 | -7.3517 | 21.5008 | -1.2858 | 3.3696 |
| Cr5 | x | 16.1645 | 22.9735 | 26.7790 | 0.1528 | 12.3642 | 6.6940 |
| Cr5 | y | -14.9426 | -23.6385 | -84.7802 | -15.2816 | -7.3649 | 5.5409 |
| Cr5 | z | 11.7047 | 8.5670 | 38.4693 | -14.8033 | 1.4082 | -6.9835 |
| Cr6 | x | -16.4507 | -7.2234 | -34.5853 | -0.2258 | 4.7300 | -12.4398 |
| Cr6 | y | -45.1021 | -25.7536 | -36.5278 | -1.5786 | 0.3637 | 4.0786 |
| Cr6 | z | -4.4165 | -6.8966 | -16.0439 | -4.5473 | 10.2972 | 2.4529 |
| Cu1 | x | -5.7726 | -2.0028 | -53.6680 | 9.5583 | 3.7468 | -17.4104 |
| Cu1 | y | -37.4661 | 74.5890 | 16.3174 | 6.7474 | 1.6327 | -9.8946 |
| Cu1 | z | -2.3659 | 12.1118 | 0.9198 | -15.2274 | 3.9251 | -2.6999 |
| Pa1 | x | 8.3941 | -2.0056 | -26.8729 | -1.3480 | 4.1313 | 3.4470 |
| Pa1 | y | -5.9284 | -37.4212 | -62.4802 | 4.8046 | 3.2014 | -4.2187 |
| Pa1 | z | -18.1439 | 11.8125 | -110.9608 | -3.3441 | -3.4196 | -1.3785 |
| Pa2 | x | 23.1957 | -5.6384 | 31.3304 | -11.2718 | 13.6848 | -4.7134 |
| Pa2 | y | 1.5105 | -51.5849 | 14.7235 | -26.8221 | -4.5141 | 6.6813 |
| Pa2 | z | 9.7275 | -6.1354 | 130.4005 | 11.1140 | -2.3555 | -4.6242 |

Summing over the atoms with a mode's eigenvector, over the roots of the masses, gives its Raman tensor, in Å²/√amu. A degenerate mode has one for each partner.

| cm⁻¹ | Symmetry | xx | yy | zz | yz | xz | xy |
| --- | --- | --- | --- | --- | --- | --- | --- |
| 50.2 | A | -0.394 | 0.232 | 0.489 | -0.427 | 0.325 | 0.239 |
| 57.3 | A | -0.288 | -0.322 | -1.496 | -0.671 | -0.338 | 0.466 |
| 67.0 | A | 0.092 | 1.016 | 1.017 | -0.515 | 0.152 | 0.035 |
| 70.0 | A | 0.286 | -2.082 | -3.001 | -0.048 | 0.285 | -0.364 |
| 74.2 | A | -0.826 | 0.014 | -0.370 | -0.243 | -1.521 | 0.444 |
| 76.7 | A | 0.341 | -0.268 | -1.268 | -0.169 | -0.209 | -0.109 |
| 90.6 | A | -0.365 | 1.486 | 5.388 | 0.828 | -0.580 | 0.747 |
| 91.8 | A | -0.345 | 1.069 | -3.816 | -0.061 | -0.328 | -0.037 |
| 97.2 | A | -0.756 | -0.655 | -0.036 | 0.467 | -0.318 | -0.094 |
| 103.5 | A | 1.615 | -2.303 | -3.446 | 0.931 | 0.915 | -0.715 |
| 105.6 | A | -0.668 | 1.686 | 1.911 | 0.204 | -0.415 | 0.204 |
| 109.5 | A | 0.135 | 0.307 | 3.197 | 0.100 | 0.036 | 0.209 |
| 115.5 | A | 0.066 | -0.887 | 1.959 | 0.117 | 0.245 | -0.397 |
| 118.7 | A | 1.908 | -4.427 | -3.776 | -0.372 | -0.364 | -0.319 |
| 124.1 | A | 1.779 | -1.178 | 6.355 | 0.278 | 0.727 | 0.162 |
| 125.3 | A | -0.314 | -0.499 | 1.018 | -0.681 | 0.650 | 0.540 |
| 128.0 | A | -0.442 | 0.820 | -1.518 | 0.278 | -0.959 | 0.402 |
| 130.8 | A | 1.667 | -3.922 | -3.230 | -0.105 | -0.451 | 0.301 |
| 143.2 | A | 0.290 | -1.024 | 1.454 | 0.040 | -0.822 | 0.590 |
| 146.2 | A | 3.025 | 2.613 | 3.997 | -1.020 | 0.514 | 0.361 |
| 149.0 | A | -0.309 | 1.091 | 0.484 | 0.148 | -0.273 | 0.078 |
| 156.8 | A | -0.656 | -0.559 | 1.382 | 0.889 | -0.249 | -0.014 |
| 162.7 | A | -0.316 | 0.524 | 1.383 | -2.174 | 0.336 | 0.209 |
| 167.4 | A | -0.325 | 0.345 | 1.665 | -0.359 | -0.037 | 0.486 |
| 172.1 | A | 0.010 | 0.202 | -1.139 | 0.418 | -0.609 | 0.223 |
| 177.8 | A | 0.631 | -1.070 | -0.975 | 0.625 | -0.575 | -0.393 |
| 182.5 | A | 0.773 | -0.769 | 1.231 | 0.413 | 0.537 | 0.939 |
| 185.8 | A | -0.030 | -1.299 | 1.749 | -1.187 | 0.236 | 0.266 |
| 192.6 | A | -0.671 | -1.743 | -2.620 | -0.790 | 0.090 | 0.522 |
| 195.9 | A | -0.222 | 0.566 | 1.394 | -0.596 | -1.663 | -0.304 |
| 202.6 | A | -0.063 | 3.632 | -0.942 | 2.050 | 0.943 | -0.226 |
| 211.5 | A | -0.243 | -4.230 | -7.238 | 0.333 | -0.075 | 0.115 |
| 212.7 | A | 0.484 | -2.537 | 1.569 | -0.813 | -0.817 | -0.570 |
| 215.7 | A | -1.425 | -1.032 | 0.489 | 0.989 | -2.624 | 0.738 |
| 228.1 | A | -1.034 | 1.561 | 1.648 | -0.513 | -0.030 | 0.014 |
| 233.9 | A | -0.532 | 0.670 | 1.918 | 0.551 | -0.575 | 0.453 |
| 235.0 | A | 1.599 | -1.625 | -2.548 | 0.474 | 0.297 | 0.174 |
| 242.8 | A | -0.981 | -3.067 | 0.838 | -1.851 | 0.148 | -0.859 |
| 251.6 | A | -1.695 | 1.121 | -0.140 | 1.424 | 0.168 | 0.217 |
| 258.6 | A | -0.081 | 3.822 | -3.812 | -0.051 | 2.471 | -0.906 |
| 263.6 | A | -4.031 | 0.174 | 1.574 | -1.258 | -1.050 | -0.552 |
| 277.3 | A | -2.875 | 3.274 | -5.392 | 1.049 | -0.746 | -0.905 |
| 281.8 | A | -0.047 | -2.427 | -4.732 | 0.071 | 0.233 | -0.577 |
| 314.1 | A | 0.866 | -0.089 | -0.571 | 0.547 | 0.261 | -0.553 |
| 315.4 | A | -0.638 | 1.743 | -2.497 | 1.761 | -1.136 | -0.165 |
| 322.1 | A | 0.498 | -3.355 | -5.259 | 1.229 | 1.814 | 0.912 |
| 327.5 | A | -0.485 | 0.836 | 0.010 | 0.577 | 1.189 | 0.337 |
| 328.0 | A | 0.609 | 0.241 | 0.465 | -0.172 | 2.451 | 1.690 |
| 336.0 | A | -1.510 | 2.020 | 4.003 | 1.236 | 0.191 | -1.063 |
| 341.9 | A | -0.190 | -1.103 | -7.008 | 1.250 | -0.707 | -0.270 |
| 347.7 | A | -1.127 | 0.613 | -2.384 | 1.366 | -0.101 | 0.239 |
| 348.7 | A | 0.481 | 2.885 | 2.391 | 5.157 | 1.134 | 0.156 |
| 349.7 | A | 0.842 | 1.056 | -1.088 | -1.755 | 0.709 | 0.957 |
| 353.2 | A | -0.197 | 0.511 | -2.270 | 1.729 | -0.281 | 0.970 |
| 356.2 | A | -1.514 | -2.869 | -0.110 | -0.495 | 0.825 | -2.762 |
| 359.7 | A | 2.063 | 1.747 | -3.507 | 0.406 | 1.205 | 1.749 |
| 361.5 | A | 0.025 | -0.702 | -2.858 | 1.637 | -1.526 | -0.977 |
| 369.3 | A | 1.232 | -0.260 | 1.269 | 2.587 | -0.267 | -0.019 |
| 370.3 | A | -0.293 | 0.711 | 0.163 | 1.433 | -2.476 | 1.581 |
| 379.0 | A | 0.576 | -0.151 | 0.249 | 1.107 | -2.702 | 0.830 |
| 380.3 | A | 0.282 | 0.012 | 0.512 | -3.182 | 0.443 | 2.189 |
| 385.3 | A | -0.256 | -1.249 | 1.101 | 0.493 | 1.131 | -2.960 |
| 387.3 | A | -0.656 | 0.708 | 4.408 | 0.567 | 0.094 | 0.305 |
| 389.3 | A | 3.148 | -4.124 | 1.612 | -0.345 | 1.451 | 1.949 |
| 392.9 | A | 0.456 | -2.066 | -0.666 | -0.484 | 1.019 | 0.943 |
| 398.4 | A | 0.438 | -1.774 | -1.048 | 1.814 | 0.799 | 0.055 |
| 401.9 | A | -1.003 | -0.736 | -1.653 | -0.380 | 0.188 | 0.675 |
| 402.6 | A | 0.358 | -0.347 | -3.824 | 0.721 | 0.469 | -1.113 |
| 408.8 | A | 1.063 | -2.217 | 3.729 | -0.579 | 0.195 | 0.844 |
| 412.4 | A | 0.196 | -0.587 | 6.448 | 0.434 | -1.205 | 0.224 |
| 414.9 | A | 2.695 | -2.097 | -0.966 | -1.711 | -1.701 | 0.413 |
| 415.7 | A | -2.682 | 1.626 | -8.116 | -0.376 | -2.099 | -0.361 |
| 423.7 | A | -2.041 | -10.203 | -11.610 | 0.979 | -0.123 | 0.877 |
| 435.4 | A | 4.007 | -0.229 | 10.405 | -1.553 | -3.152 | -0.183 |
| 466.3 | A | -0.872 | -4.430 | -1.548 | -1.568 | 0.265 | 0.982 |
| 723.0 | A | -2.700 | -8.493 | -1.462 | -4.100 | -0.690 | -2.128 |
| 730.9 | A | -6.053 | -2.578 | 8.627 | 0.410 | -1.924 | -4.052 |
| 752.0 | A | 4.840 | -0.036 | 12.920 | -4.437 | -5.022 | 3.003 |
| 753.2 | A | 3.578 | 1.326 | -4.282 | -0.883 | 2.375 | -2.014 |
| 771.9 | A | -3.963 | -8.828 | 9.600 | -1.296 | -3.392 | -2.088 |
| 795.6 | A | -0.449 | 11.884 | -13.362 | 8.214 | 3.568 | -1.668 |
| 810.1 | A | -0.990 | 4.861 | 12.086 | 7.079 | -7.508 | 0.445 |
| 814.7 | A | -1.768 | 14.536 | 12.351 | -1.319 | 2.577 | -1.707 |
| 829.4 | A | -1.668 | -0.441 | 1.390 | -0.369 | 2.161 | -1.324 |
| 838.0 | A | 11.492 | -6.434 | 5.405 | -0.403 | -1.539 | -1.682 |
| 854.3 | A | 3.588 | -3.932 | 22.867 | 3.543 | 3.973 | -2.667 |
| 883.9 | A | 0.403 | -9.891 | -16.657 | -3.695 | -2.561 | 0.415 |
| 889.0 | A | -6.584 | 24.254 | 9.828 | 2.287 | -0.824 | 1.020 |
| 908.3 | A | -9.987 | -15.166 | 5.159 | 1.177 | -1.922 | 1.934 |
| 918.3 | A | 14.839 | 6.514 | -17.155 | 0.548 | 2.619 | -2.552 |
| 927.7 | A | -1.123 | -15.687 | 4.659 | -3.816 | 2.826 | 1.882 |
| 940.7 | A | 12.160 | 15.854 | 42.217 | 4.513 | -3.047 | -2.042 |
| 954.8 | A | -16.524 | -3.753 | -5.909 | -4.873 | 1.720 | -5.860 |
| 966.3 | A | -8.582 | -2.511 | -10.757 | 7.546 | -3.751 | -1.430 |
| 978.5 | A | -7.783 | -2.140 | -18.709 | 1.851 | 1.086 | -0.435 |
| 997.8 | A | -2.744 | 4.342 | -18.326 | 1.074 | 1.184 | 1.018 |
| 1011.8 | A | -2.097 | -3.374 | -9.738 | 0.669 | 0.127 | -0.911 |
| 1018.3 | A | -1.182 | -0.454 | -1.937 | 7.873 | -1.220 | -0.392 |
| 1039.3 | A | 9.892 | 18.040 | 25.090 | 1.534 | -1.001 | -2.516 |

## The lines of a powder

A powder sees only a tensor's mean a and its anisotropy γ, summed in squares over any partners. The activity, here for each primitive cell, is 45a² + 7γ², and the depolarisation ratio is 3γ²/(45a² + 4γ²), which is 0.75 unless the mode keeps the whole symmetry. For the strongest line, at 941 cm⁻¹ (A), a² = 548.0467 and γ² = 907.5302 Å⁴/amu, so 45a² + 7γ² = 31014.81. A line's area is the activity times (ν₀ − ν)⁴ (n + 1)/ν, where ν₀ is the laser's 18,797 cm⁻¹ and n is the mode's occupation, here 0.011 at 300 K. These modes include polar ones. Light that is sent straight back makes a wave along its own path, whose field mixes those modes and moves some of their scattering to other frequencies. So the waves were found for 300 directions, and each one's scattering was shared among the modes that it is made of, with a weight of 1/(1 + (Δ/15 cm⁻¹)⁴) for its distance Δ from each. That usually lowers a polar line's activity, and mixing can raise it. The depolarisation ratios are those of the plain tensors. For this line the activity that is seen becomes 20191.67. As the share of the light that is sent straight back, this line's is 2872 × 10⁻⁹ per cm and steradian.

| cm⁻¹ | Symmetry | a² | γ² | Activity (Å⁴/amu) | Activity seen | Depolarisation | Area (strongest = 100) | Kinetic energy and motion |
| --- | --- | --- | --- | --- | --- | --- | --- | --- |
| 50.2 | A | 0.0119 | 1.65 | 12.1 | 12.2 | 0.69 | 6.4 | O 81%, Cr 17%; turns CrO₄ groups |
| 57.3 | A | 0.493 | 3.76 | 48.5 | 48.7 | 0.30 | 19.8 | O 52%, Pa 30%, Cr 17% |
| 67.0 | A | 0.502 | 1.72 | 34.6 | 31.7 | 0.18 | 9.6 | O 51%, Cr 16%, Pa 16% |
| 70.0 | A | 2.56 | 9.28 | 180 | 197 | 0.18 | 55.0 | O 40%, Cu 23%, Cr 19% |
| 74.2 | A | 0.155 | 8.24 | 64.7 | 64.8 | 0.62 | 16.3 | Pa 48%, O 36% |
| 76.7 | A | 0.159 | 2.23 | 22.8 | 17.6 | 0.42 | 4.1 | O 75%; turns CrO₄ groups |
| 90.6 | A | 4.71 | 30.6 | 426 | 377 | 0.27 | 65.6 | O 47%, Pa 27%, Cr 16% |
| 91.8 | A | 1.06 | 19.3 | 183 | 202 | 0.46 | 34.3 | Pa 40%, O 38% |
| 97.2 | A | 0.233 | 1.44 | 20.6 | 19.9 | 0.27 | 3.1 | O 63%, Cr 22% |
| 103.5 | A | 1.90 | 27.8 | 280 | 234 | 0.42 | 32.0 | O 56%, Cu 21% |
| 105.6 | A | 0.953 | 6.89 | 91.1 | 178 | 0.29 | 23.4 | O 69%, Cr 15% |
| 109.5 | A | 1.47 | 9.04 | 130 | 138 | 0.27 | 17.1 | O 40%, Pa 34%, Cr 15% |
| 115.5 | A | 0.144 | 6.99 | 55.4 | 110 | 0.61 | 12.4 | O 61%, Cr 26% |
| 118.7 | A | 4.40 | 37.5 | 461 | 398 | 0.32 | 42.6 | O 44%, Cu 29%, Cr 23% |
| 124.1 | A | 5.38 | 45.1 | 558 | 407 | 0.32 | 40.3 | O 63%, Cr 15% |
| 125.3 | A | 0.0047 | 5.59 | 39.3 | 112 | 0.74 | 10.9 | O 49%, Pa 28% |
| 128.0 | A | 0.144 | 7.59 | 59.6 | 97.1 | 0.62 | 9.1 | O 56%, Cr 20%, Pa 20% |
| 130.8 | A | 3.34 | 28.8 | 352 | 325 | 0.33 | 29.4 | O 53%, Cr 26%; shifts CrO₄ groups |
| 143.2 | A | 0.0576 | 7.69 | 56.4 | 97.5 | 0.69 | 7.5 | O 67%, Cr 23% |
| 146.2 | A | 10.3 | 5.82 | 505 | 413 | 0.04 | 30.8 | O 71%, Cr 17% |
| 149.0 | A | 0.178 | 1.79 | 20.5 | 55.4 | 0.35 | 4.0 | O 67%, Cr 19% |
| 156.8 | A | 0.0031 | 6.52 | 45.8 | 53.1 | 0.75 | 3.5 | O 63%, Cr 23% |
| 162.7 | A | 0.281 | 16.8 | 130 | 92.9 | 0.63 | 5.8 | O 60%, Cr 28% |
| 167.4 | A | 0.315 | 4.17 | 43.4 | 47.0 | 0.41 | 2.8 | O 73%, Cr 18% |
| 172.1 | A | 0.0956 | 3.36 | 27.8 | 29.4 | 0.57 | 1.7 | O 68% |
| 177.8 | A | 0.222 | 5.37 | 47.6 | 46.4 | 0.51 | 2.5 | O 72%, Cr 21% |
| 182.5 | A | 0.169 | 7.31 | 58.8 | 67.6 | 0.59 | 3.5 | O 74% |
| 185.8 | A | 0.0196 | 11.6 | 82.4 | 93.0 | 0.74 | 4.6 | O 70%, Cr 22% |
| 192.6 | A | 2.82 | 5.57 | 166 | 162 | 0.11 | 7.6 | O 65%, Cr 27% |
| 195.9 | A | 0.336 | 11.6 | 96.3 | 110 | 0.57 | 5.0 | O 67%, Cr 24% |
| 202.6 | A | 0.767 | 33.1 | 266 | 178 | 0.59 | 7.6 | O 70%, Cr 19% |
| 211.5 | A | 15.2 | 37.3 | 947 | 815 | 0.13 | 32.7 | O 57%, Cr 36%; shifts CrO₄ groups |
| 212.7 | A | 0.0261 | 18.5 | 131 | 220 | 0.74 | 8.7 | O 71%, Cr 21% |
| 215.7 | A | 0.431 | 28.3 | 217 | 190 | 0.64 | 7.4 | O 68%, Cr 18% |
| 228.1 | A | 0.526 | 7.76 | 78.0 | 105 | 0.43 | 3.7 | O 74%, Cr 17% |
| 233.9 | A | 0.469 | 7.02 | 70.3 | 73.0 | 0.43 | 2.5 | O 79%; turns CrO₄ groups |
| 235.0 | A | 0.736 | 15.3 | 140 | 99.9 | 0.49 | 3.4 | O 63%, Cr 16% |
| 242.8 | A | 1.14 | 24.0 | 220 | 191 | 0.49 | 6.1 | O 72%, Cr 15% |
| 251.6 | A | 0.0568 | 12.3 | 88.5 | 123 | 0.71 | 3.7 | O 85%; turns CrO₄ groups |
| 258.6 | A | 0.0005 | 64.5 | 452 | 398 | 0.75 | 11.6 | O 80%; turns CrO₄ groups |
| 263.6 | A | 0.579 | 34.5 | 267 | 216 | 0.63 | 6.1 | O 83%; turns CrO₄ groups |
| 277.3 | A | 2.77 | 67.0 | 594 | 570 | 0.51 | 14.9 | O 61% |
| 281.8 | A | 5.77 | 17.6 | 383 | 401 | 0.16 | 10.2 | Li 65%, O 30% |
| 314.1 | A | 0.0047 | 3.62 | 25.6 | 107 | 0.74 | 2.3 | O 79%; bends CrO₄ groups |
| 315.4 | A | 0.216 | 26.8 | 197 | 182 | 0.69 | 3.9 | O 70%, Li 21%; bends CrO₄ groups |
| 322.1 | A | 7.32 | 42.7 | 628 | 566 | 0.26 | 11.8 | O 79%; bends CrO₄ groups |
| 327.5 | A | 0.0145 | 6.91 | 49.1 | 93.0 | 0.73 | 1.9 | O 93%; bends CrO₄ groups |
| 328.0 | A | 0.192 | 26.8 | 196 | 142 | 0.69 | 2.9 | O 93%; bends CrO₄ groups |
| 336.0 | A | 2.26 | 31.5 | 322 | 391 | 0.41 | 7.6 | O 88%; bends CrO₄ groups |
| 341.9 | A | 7.66 | 47.5 | 677 | 529 | 0.27 | 10.1 | O 77%; bends CrO₄ groups |
| 347.7 | A | 0.933 | 12.6 | 130 | 168 | 0.41 | 3.1 | O 75%, Li 17%; bends CrO₄ groups |
| 348.7 | A | 3.68 | 88.5 | 785 | 724 | 0.51 | 13.4 | O 91%; bends CrO₄ groups |
| 349.7 | A | 0.0728 | 17.7 | 127 | 150 | 0.72 | 2.8 | O 81%; bends CrO₄ groups |
| 353.2 | A | 0.425 | 18.3 | 147 | 175 | 0.59 | 3.2 | O 84%; bends CrO₄ groups |
| 356.2 | A | 2.24 | 31.4 | 320 | 273 | 0.42 | 4.9 | O 87%; bends CrO₄ groups |
| 359.7 | A | 0.0101 | 43.4 | 304 | 274 | 0.75 | 4.9 | O 80%; bends CrO₄ groups |
| 361.5 | A | 1.39 | 24.6 | 235 | 256 | 0.46 | 4.5 | O 80%; bends CrO₄ groups |
| 369.3 | A | 0.558 | 22.6 | 183 | 199 | 0.59 | 3.4 | O 83%; bends CrO₄ groups |
| 370.3 | A | 0.0373 | 32.8 | 231 | 212 | 0.74 | 3.6 | O 89%; bends CrO₄ groups |
| 379.0 | A | 0.0506 | 28.0 | 199 | 251 | 0.74 | 4.1 | O 80%, Cr 18%; bends CrO₄ groups |
| 380.3 | A | 0.0722 | 45.5 | 322 | 272 | 0.74 | 4.4 | O 89%; bends CrO₄ groups |
| 385.3 | A | 0.0181 | 35.0 | 246 | 264 | 0.75 | 4.2 | O 84%; bends CrO₄ groups |
| 387.3 | A | 2.21 | 21.9 | 253 | 272 | 0.35 | 4.3 | O 84%; bends CrO₄ groups |
| 389.3 | A | 0.0450 | 62.1 | 437 | 391 | 0.74 | 6.2 | O 84%; bends CrO₄ groups |
| 392.9 | A | 0.576 | 11.3 | 105 | 100.0 | 0.48 | 1.6 | O 73%; bends CrO₄ groups |
| 398.4 | A | 0.631 | 15.6 | 138 | 137 | 0.52 | 2.1 | O 84%; bends CrO₄ groups |
| 401.9 | A | 1.28 | 2.57 | 75.5 | 129 | 0.11 | 1.9 | O 82%; bends CrO₄ groups |
| 402.6 | A | 1.62 | 21.0 | 220 | 254 | 0.40 | 3.8 | O 84%; bends CrO₄ groups |
| 408.8 | A | 0.737 | 29.9 | 242 | 286 | 0.59 | 4.2 | O 82%; bends CrO₄ groups |
| 412.4 | A | 4.08 | 49.7 | 531 | 582 | 0.39 | 8.5 | O 82%; bends CrO₄ groups |
| 414.9 | A | 0.0150 | 36.8 | 258 | 554 | 0.75 | 8.0 | O 85%; bends CrO₄ groups |
| 415.7 | A | 9.35 | 85.5 | 1019 | 1298 | 0.34 | 18.7 | O 84%; bends CrO₄ groups |
| 423.7 | A | 63.2 | 85.3 | 3442 | 2548 | 0.08 | 35.7 | O 82%; bends CrO₄ groups |
| 435.4 | A | 22.4 | 123 | 1868 | 1791 | 0.25 | 24.2 | O 88%; bends CrO₄ groups |
| 466.3 | A | 5.21 | 21.2 | 383 | 325 | 0.20 | 4.0 | O 80%, Cr 19%; bends CrO₄ groups |
| 723.0 | A | 17.8 | 108 | 1555 | 1469 | 0.26 | 10.1 | O 63%, Cr 37%; stretches Cr–O out of phase |
| 730.9 | A | 0 | 237 | 1662 | 1786 | 0.75 | 12.2 | O 61%, Cr 39%; stretches Cr–O out of phase |
| 752.0 | A | 34.9 | 290 | 3602 | 3453 | 0.32 | 22.7 | O 59%, Cr 41%; stretches Cr–O out of phase |
| 753.2 | A | 0.0429 | 80.6 | 566 | 924 | 0.75 | 6.1 | O 61%, Cr 38%; stretches Cr–O out of phase |
| 771.9 | A | 1.13 | 326 | 2335 | 1817 | 0.72 | 11.5 | O 67%, Cr 33%; stretches Cr–O out of phase |
| 795.6 | A | 0.412 | 727 | 5108 | 5230 | 0.75 | 32.0 | O 74%, Cr 26%; stretches Cr–O |
| 810.1 | A | 28.3 | 449 | 4414 | 2567 | 0.44 | 15.3 | O 70%, Cr 30%; stretches Cr–O out of phase |
| 814.7 | A | 70.1 | 269 | 5037 | 2716 | 0.19 | 16.1 | O 74%, Cr 25%; stretches Cr–O |
| 829.4 | A | 0.0574 | 26.8 | 190 | 1149 | 0.73 | 6.7 | O 65%, Cr 35%; stretches Cr–O out of phase |
| 838.0 | A | 12.2 | 265 | 2405 | 2161 | 0.49 | 12.4 | O 74%, Cr 26%; stretches Cr–O |
| 854.3 | A | 56.4 | 680 | 7293 | 5595 | 0.39 | 31.3 | O 78%, Cr 22%; stretches Cr–O |
| 883.9 | A | 76.0 | 283 | 5396 | 5540 | 0.19 | 29.7 | O 80%, Cr 19%; stretches Cr–O |
| 889.0 | A | 84.0 | 735 | 8926 | 6722 | 0.33 | 35.7 | O 79%, Cr 21%; stretches Cr–O |
| 908.3 | A | 44.4 | 361 | 4527 | 4181 | 0.31 | 21.6 | O 84%, Cr 16%; stretches Cr–O |
| 918.3 | A | 1.96 | 868 | 6161 | 6030 | 0.73 | 30.8 | O 75%, Cr 25%; stretches Cr–O |
| 927.7 | A | 16.4 | 408 | 3594 | 5246 | 0.52 | 26.4 | O 88%; stretches Cr–O |
| 940.7 | A | 548 | 908 | 31015 | 20192 | 0.10 | 100.0 | O 80%, Cr 20%; stretches Cr–O |
| 954.8 | A | 76.2 | 323 | 5692 | 6942 | 0.21 | 33.7 | O 75%, Cr 25%; stretches Cr–O out of phase |
| 966.3 | A | 53.0 | 274 | 4305 | 2960 | 0.24 | 14.2 | O 80%, Cr 19%; stretches Cr–O |
| 978.5 | A | 91.1 | 227 | 5690 | 5693 | 0.14 | 26.8 | O 80%, Cr 20%; stretches Cr–O |
| 997.8 | A | 31.1 | 414 | 4299 | 3849 | 0.41 | 17.7 | O 75%, Cr 25%; stretches Cr–O out of phase |
| 1011.8 | A | 25.7 | 54.1 | 1535 | 2489 | 0.12 | 11.2 | O 77%, Cr 23%; stretches Cr–O out of phase |
| 1018.3 | A | 1.42 | 193 | 1412 | 3581 | 0.69 | 16.0 | O 72%, Cr 28%; stretches Cr–O out of phase |
| 1039.3 | A | 312 | 203 | 15475 | 9863 | 0.04 | 43.1 | O 71%, Cr 29%; stretches Cr–O out of phase |

The Raman tensors are static ones, which hold for a laser well below the crystal's electronic transitions. On its k-mesh, r²SCAN+rVV10 gives a gap of 0.70 eV and a smallest direct gap of 0.78 eV. The r²SCAN run for the field gives a gap of 0.70 eV on its own mesh. HSE06 gives 1.39 eV, on the mesh of its run in a field. The laser's 2.33 eV is above every gap calculated here, so the crystal is likely to absorb the light and scatter it resonantly.

These gaps are only a guide to where absorption starts, since semilocal functionals tend to make gaps too small, a k-mesh can miss the band edges, and excitons are left out. The modes' frequencies and symmetries don't depend on the laser, but the strengths are those of scattering far from resonance, and a spectrum measured with this laser may have different ones.

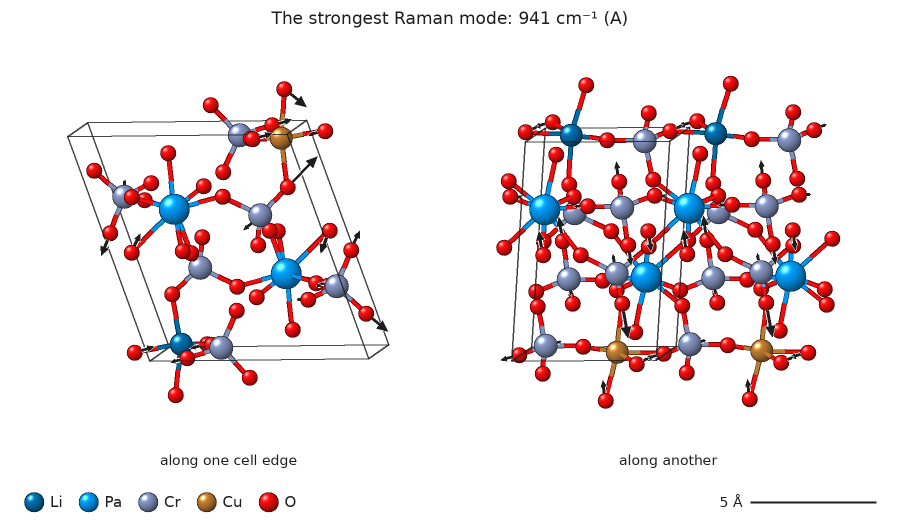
The strongest Raman mode of polymorph S134 of LiPa2Cr6CuO24, at 941 cm⁻¹ (A). Its kinetic energy and motion: O 80%, Cr 20%; stretches Cr–O. The arrows give the atoms' displacements, much enlarged and seen along two edges of the cell. Those under 15% of the largest are left out.

With each line a Lorentzian of 6 cm⁻¹, an assumed width, the spectrum's peaks are as follows, in % of the tallest.

| cm⁻¹ | Height |
| --- | --- |
| 58 | 25.6 |
| 70 | 67.5 |
| 91 | 100.0 |
| 104 | 61.9 |
| 119 | 65.8 |
| 124 | 70.5 |
| 146 | 39.7 |
| 156 | 10.1 |
| 163 | 10.4 |
| 186 | 9.9 |
| 193 | 13.4 |
| 203 | 14.2 |
| 212 | 43.4 |
| 228 | 7.5 |
| 234 | 8.6 |
| 243 | 8.7 |
| 252 | 7.6 |
| 259 | 14.7 |
| 278 | 18.6 |
| 316 | 8.8 |
| 322 | 14.6 |
| 336 | 12.4 |
| 342 | 16.0 |
| 349 | 23.0 |
| 360 | 13.5 |
| 370 | 10.0 |
| 380 | 12.0 |
| 388 | 14.5 |
| 402 | 11.0 |
| 415 | 35.3 |
| 424 | 39.9 |
| 435 | 26.5 |
| 466 | 4.5 |
| 723 | 11.8 |
| 731 | 13.7 |
| 752 | 27.9 |
| 772 | 12.7 |
| 796 | 32.4 |
| 810 | 21.7 |
| 814 | 21.9 |
| 830 | 9.8 |
| 838 | 14.7 |
| 854 | 31.7 |
| 884 | 39.6 |
| 889 | 43.8 |
| 908 | 26.3 |
| 918 | 36.4 |
| 928 | 34.6 |
| 941 | 100.0 |
| 955 | 38.8 |
| 966 | 19.2 |
| 978 | 28.6 |
| 998 | 19.3 |
| 1012 | 15.5 |
| 1018 | 19.0 |
| 1039 | 42.1 |

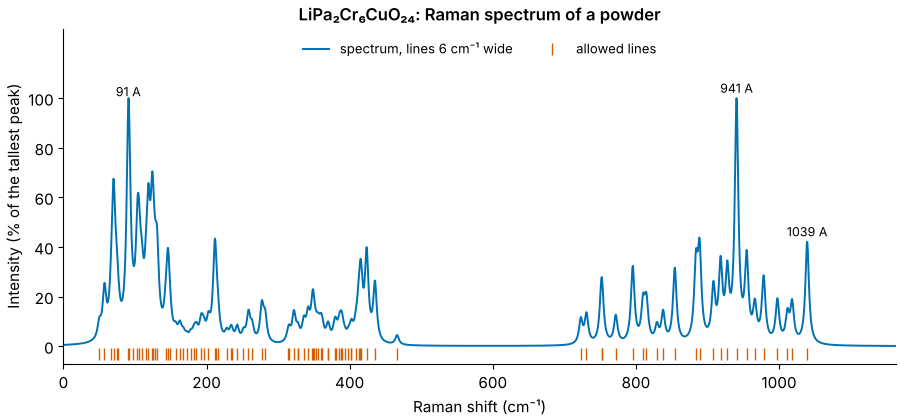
The Stokes Raman spectrum of a powder of polymorph S134 of LiPa2Cr6CuO24, for a laser at 532 nm and 300 K, with resonance left out, with an assumed width of 6 cm⁻¹. The ticks mark every real line that symmetry allows.

## Error bars

The program's bound of 2.14 Å² is 2% of the largest slope, 130 Å². An area goes as a slope's square, so the strongest lines' areas are within about 4%, and weak lines' less well.

The error bars are numerical, and rounded up. They leave out the functional's own error, which is usually the larger, and all effects of temperature.

```
Our DFT code, r²SCAN, the Raman tensors by third-order perturbation theory: 34 atoms (P1 at rest), 4×3×3 k-points, 500 eV, 8.7 min on one NVIDIA GB200 GPU
```

## Limits

The polarisability is the static one. Widths are assumed, and overtones and longitudinal lines are left out.
